# Isotope shifts of the vibrations: BeXe5Cl12, polymorph S42

The nominal charges in BeXe5Cl12 are Be +2, Xe +2 and Cl -1.

The modes are from r²SCAN+rVV10, in our DFT code.

Changing an isotope changes the masses and leaves the force constants alone, so the shifts show which atoms each line belongs to. The dynamical matrix was built again from the force constants that were calculated for the vibrations at Γ, with each of the elements below in turn given another mass, and modes were paired by the overlap of their eigenvectors. A star marks a pair whose squared overlap is under 0.7, where the new mass mixes neighbouring modes and the shift means little. The masses are physical constants.

| Element | Usual mass (amu) | Substituted mass (amu) |
| --- | --- | --- |
| Cl | 35.450 | 36.966 |

| cm⁻¹ | Symmetry | Cl's share (%), and shift with ³⁷Cl (cm⁻¹) |
| --- | --- | --- |
| 12.9 | A | 34, -0.09 |
| 13.8 | A | 26, -0.08 |
| 16.7 | A | 23, -0.08 |
| 18.4 | A | 17, -0.07 |
| 19.4 | A | 34, -0.14 |
| 19.9 | A | 38, -0.15 |
| 22.0 | A | 37, -0.18 |
| 23.4 | A | 31, -0.16 |
| 23.9 | A | 25, -0.13 |
| 24.5 | A | 34, -0.17 |
| 25.2 | A | 32, -0.17 |
| 25.7 | A | 42, -0.23 |
| 26.4 | A | 35, -0.20 |
| 27.6 | A | 34, -0.19 |
| 29.5 | A | 20, -0.12 |
| 30.3 | A | 36, -0.23 |
| 30.8 | A | 35, -0.23 |
| 31.4 | A | 61, -0.40 |
| 32.0 | A | 39, -0.28 |
| 33.0 | A | 41, -0.27 |
| 34.2 | A | 45, -0.32 |
| 34.5 | A | 49, -0.35 |
| 35.9 | A | 50, -0.39 |
| 37.0 | A | 46, -0.36 |
| 37.8 | A | 38, -0.31 |
| 38.9 | A | 31, -0.26 |
| 39.4 | A | 54, -0.44 |
| 40.4 | A | 40, -0.34 |
| 41.8 | A | 53, -0.47 |
| 42.6 | A | 52, -0.46 |
| 43.2 | A | 36, -0.34 |
| 44.3 | A | 54, -0.52 |
| 45.1 | A | 46, -0.39 |
| 46.8 | A | 45, -0.44 |
| 47.4 | A | 39, -0.43* |
| 47.6 | A | 59, -0.55* |
| 48.7 | A | 47, -0.47 |
| 49.1 | A | 55, -0.54 |
| 50.2 | A | 48, -0.50 |
| 50.7 | A | 65, -0.67 |
| 51.9 | A | 55, -0.61 |
| 53.2 | A | 39, -0.42 |
| 54.3 | A | 82, -0.91 |
| 56.1 | A | 80, -0.93 |
| 56.7 | A | 74, -0.86 |
| 58.1 | A | 78, -0.93 |
| 59.2 | A | 82, -0.99 |
| 60.0 | A | 80, -0.99 |
| 60.8 | A | 87, -1.09 |
| 62.0 | A | 77, -0.99 |
| 62.9 | A | 84, -1.07 |
| 63.1 | A | 87, -1.13 |
| 65.3 | A | 87, -1.17 |
| 66.1 | A | 89, -1.21 |
| 66.9 | A | 89, -1.23 |
| 68.2 | A | 88, -1.24 |
| 70.8 | A | 90, -1.33 |
| 72.7 | A | 89, -1.35 |
| 73.4 | A | 91, -1.38 |
| 74.5 | A | 94, -1.45 |
| 75.8 | A | 92, -1.45 |
| 76.5 | A | 93, -1.47 |
| 76.9 | A | 89, -1.41 |
| 80.1 | A | 89, -1.47 |
| 80.8 | A | 91, -1.52 |
| 83.1 | A | 90, -1.54 |
| 83.7 | A | 90, -1.55 |
| 89.1 | A | 98, -1.80 |
| 92.6 | A | 96, -1.84 |
| 93.2 | A | 96, -1.84 |
| 96.5 | A | 98, -1.96 |
| 97.8 | A | 98, -1.99 |
| 99.4 | A | 95, -1.95 |
| 99.8 | A | 98, -2.03 |
| 100.8 | A | 98, -2.05 |
| 104.2 | A | 97, -2.10 |
| 110.5 | A | 100, -2.28 |
| 112.0 | A | 99, -2.29 |
| 115.1 | A | 99, -2.36 |
| 116.5 | A | 99, -2.39 |
| 125.1 | A | 100, -2.58 |
| 141.4 | A | 100, -2.92 |
| 166.9 | A | 96, -3.32 |
| 168.3 | A | 96, -3.35 |
| 173.0 | A | 88, -3.15 |
| 175.4 | A | 87, -3.17 |
| 281.7 | A | 100, -5.83 |
| 286.5 | A | 95, -5.64 |
| 336.1 | A | 100, -6.96 |
| 420.5 | A | 13, -1.10 |
| 426.4 | A | 14, -1.18 |
| 488.2 | A | 100, -10.11 |
| 490.9 | A | 11, -1.16 |
| 495.6 | A | 100, -10.27 |
| 499.9 | A | 100, -10.36 |
| 500.8 | A | 100, -10.38 |
| 505.0 | A | 100, -10.46 |
| 506.8 | A | 100, -10.50 |
| 515.9 | A | 100, -10.69 |
| 524.0 | A | 100, -10.84 |
| 533.7 | A | 100, -11.06 |
| 533.9 | A | 100, -11.06 |
| 616.1 | A | 15, -1.96 |
| 622.6 | A | 15, -1.98 |
| 701.1 | A | 5, -0.78 |

For a small change of mass, or a mode that the element dominates, and unless the mode mixes with a near one of its own symmetry, a shift is close to ω[√(1 − s(1 − m/m′)) − 1], where m and m′ are the two masses and s is the element's share of the kinetic energy. That is exact for a diatomic molecule, and for any mode to first order in the change of mass. For the mode at 534 cm⁻¹ (A) with ³⁷Cl that is 533.9 × [√(1 − 1.000 × 0.0410) − 1] = -11.06 cm⁻¹, against -11.06 from the whole matrix. The shifts are harmonic, and leave out the change of volume and the disorder of a mixture of isotopes.

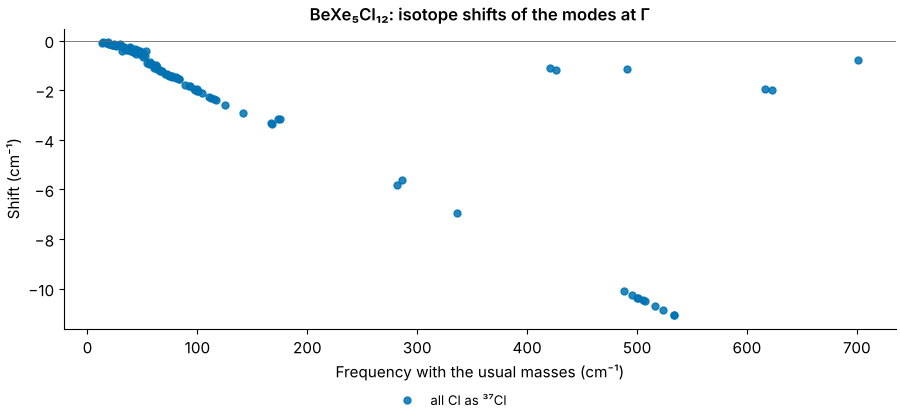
How far each real mode at Γ of polymorph S42 of BeXe5Cl12 moves when all atoms of one element are given another isotope's mass.
